# The orderings of CsAlSnAs2 on framework F3

The nominal charges in CsAlSnAs2 are Cs +1, Al +3, Sn +2 and As -3. This lists ways in which its elements can be arranged on one framework, each relaxed, atoms and cell together. These energies come from a learned interatomic potential, not from DFT, and are for static structures at zero pressure.

Framework F3 was taken from state S15. In its cell of 40 atoms, Al and Sn share sites, which gives 12870 arrangements. With the shared sites taken as alike it has space group P21/m, and 8 symmetry operations map the cell on itself. Symmetry leaves 1798 distinct ones, and all were relaxed.

The mean cell, in Å and degrees: a 7.951, b 12.052, c 12.604, α 93.7, β 90.0, γ 90.0
Its other atoms, in fractional coordinates:
Cs 0.375 0.574 0.677
Cs 0.125 0.429 0.322
Cs 0.125 0.144 0.081
Cs 0.375 0.856 0.918
Cs 0.875 0.573 0.677
Cs 0.625 0.428 0.322
Cs 0.625 0.144 0.082
Cs 0.875 0.856 0.918
As 0.126 0.867 0.669
As 0.375 0.133 0.330
As 0.125 0.614 0.927
As 0.375 0.384 0.072
As 0.375 0.125 0.831
As 0.125 0.873 0.168
As 0.127 0.301 0.587
As 0.375 0.700 0.412
As 0.624 0.867 0.669
As 0.875 0.132 0.329
As 0.625 0.615 0.927
As 0.876 0.384 0.072
As 0.875 0.126 0.831
As 0.625 0.873 0.168
As 0.623 0.301 0.588
As 0.875 0.700 0.413
The shared sites:
1 0.375 0.596 0.057
2 0.375 0.756 0.219
3 0.375 0.000 0.660
4 0.126 0.999 0.340
5 0.125 0.828 0.468
6 0.375 0.170 0.532
7 0.126 0.247 0.783
8 0.125 0.406 0.946
9 0.875 0.595 0.056
10 0.875 0.756 0.219
11 0.875 0.999 0.661
12 0.624 0.999 0.340
13 0.625 0.828 0.468
14 0.875 0.171 0.532
15 0.624 0.245 0.782
16 0.625 0.405 0.945

Each line gives the elements on the shared sites in that order, the space group before relaxing if it isn't P1, the number of arrangements that symmetry makes the same as this one, the relaxed volume in Å³/atom, and the energy in meV per atom above the lowest state of CsAlSnAs2 that the search found. These are the 100 lowest of the 1798, in no order.

Al Sn Al Sn Al Sn Sn Al Sn Al Al Sn Al Sn Sn Al, Pm, ×4, 30.02, +13.6
Sn Al Al Al Sn Sn Al Sn Al Sn Sn Sn Al Al Sn Al, P-1, ×4, 29.95, +15.6
Al Sn Al Al Sn Sn Al Al Al Sn Sn Sn Al Sn Sn Al, ×8, 30.10, +26.5
Sn Al Sn Sn Al Al Al Sn Al Al Sn Sn Sn Al Sn Al, ×8, 29.92, +26.1
Al Sn Al Al Sn Sn Sn Al Al Sn Sn Al Sn Al Al Sn, ×8, 30.06, +14.7
Sn Al Al Al Sn Sn Al Sn Sn Al Sn Sn Al Al Al Sn, P-1, ×4, 29.89, +25.0
Sn Al Sn Sn Al Sn Al Al Al Sn Al Sn Al Sn Sn Al, ×8, 30.03, +26.9
Sn Al Al Sn Sn Sn Sn Al Al Sn Sn Al Al Al Sn Al, ×8, 30.01, +26.8
Sn Al Sn Sn Al Al Al Sn Sn Al Sn Sn Al Al Al Sn, P21/m, ×1, 29.77, +19.7
Sn Al Al Sn Al Sn Sn Al Sn Al Al Sn Al Sn Sn Al, Pm, ×2, 30.01, +17.6
Al Sn Sn Sn Al Sn Al Al Al Sn Al Sn Al Sn Sn Al, ×8, 30.08, +24.9
Al Sn Al Sn Al Al Al Sn Al Sn Sn Al Sn Sn Sn Al, ×8, 30.02, +26.8
Sn Al Al Sn Al Sn Al Sn Al Sn Sn Sn Al Al Al Sn, Pm, ×4, 29.88, +18.1
Sn Al Sn Sn Al Al Sn Al Al Sn Al Sn Al Sn Sn Al, Pm, ×4, 29.95, +10.1
Al Sn Sn Sn Al Sn Sn Al Al Sn Sn Sn Al Al Al Al, ×8, 30.04, +21.4
Al Sn Al Al Sn Al Sn Al Al Sn Sn Sn Al Sn Sn Al, ×8, 30.05, +23.6
Al Sn Sn Sn Al Al Sn Al Al Al Al Sn Sn Sn Sn Al, ×8, 30.07, +24.0
Sn Al Sn Al Sn Al Sn Al Sn Al Sn Al Sn Al Al Sn, Pm, ×4, 29.97, +21.4
Al Al Sn Sn Al Al Sn Al Al Sn Sn Sn Al Al Sn Sn, ×8, 29.99, +25.5
Sn Al Sn Sn Al Al Al Sn Al Sn Al Al Sn Sn Al Sn, ×8, 29.94, +20.0
Al Sn Sn Sn Al Al Sn Al Al Al Sn Sn Al Sn Al Sn, ×8, 30.00, +25.3
Al Sn Al Sn Al Sn Al Sn Al Sn Sn Sn Al Al Al Sn, Pm, ×4, 29.93, +14.4
Al Sn Al Sn Al Sn Al Al Al Sn Sn Sn Al Al Sn Sn, ×8, 30.02, +25.9
Al Sn Al Al Sn Sn Al Sn Sn Al Al Al Sn Sn Sn Al, P-1, ×4, 30.07, +19.1
Al Sn Sn Al Al Al Sn Al Al Sn Al Sn Sn Sn Al Sn, ×8, 30.01, +26.6
Al Sn Al Al Al Sn Al Sn Al Sn Sn Sn Sn Al Sn Al, ×8, 30.02, +26.8
Sn Al Sn Sn Al Al Sn Al Al Al Al Sn Sn Sn Sn Al, ×8, 30.03, +26.4
Sn Al Sn Sn Al Al Sn Al Sn Al Al Sn Al Sn Sn Al, Pm, ×4, 29.94, +14.2
Sn Al Sn Sn Al Al Sn Al Al Sn Al Sn Al Sn Al Sn, ×8, 29.90, +13.4
Sn Al Al Al Sn Sn Sn Al Sn Al Al Sn Al Sn Sn Al, Pm, ×4, 30.05, +18.6
Al Sn Al Al Sn Sn Al Sn Sn Al Al Al Sn Sn Al Sn, Pm, ×4, 30.06, +23.5
Al Sn Al Sn Sn Sn Sn Al Al Al Al Sn Al Sn Sn Al, ×8, 30.13, +26.8
Al Sn Al Sn Al Sn Al Sn Al Sn Sn Sn Al Al Sn Al, ×8, 29.95, +10.4
Al Sn Sn Sn Al Al Sn Al Al Al Sn Sn Al Sn Sn Al, Pm, ×4, 30.06, +24.3
Sn Al Sn Sn Al Al Al Sn Al Sn Al Al Sn Sn Sn Al, P-1, ×4, 29.95, +15.3
Al Sn Sn Sn Al Al Sn Al Sn Al Al Sn Al Sn Sn Al, Pm, ×4, 29.95, +10.1
Al Sn Al Sn Al Al Sn Al Al Sn Sn Sn Al Sn Sn Al, Pm, ×4, 30.01, +21.4
Al Sn Al Al Sn Sn Sn Al Al Sn Sn Al Sn Al Sn Al, Pm, ×4, 30.09, +11.7
Al Sn Sn Al Al Sn Sn Al Al Sn Sn Al Sn Al Sn Al, ×8, 30.07, +26.7
Sn Al Al Al Sn Sn Al Sn Al Sn Sn Sn Al Al Al Sn, ×8, 29.93, +20.1
Al Sn Al Sn Al Sn Sn Al Al Sn Al Sn Al Sn Sn Al, Pm, ×2, 30.06, +10.7
Al Al Sn Sn Al Al Al Sn Sn Sn Sn Sn Al Al Sn Al, ×8, 29.91, +25.6
Al Al Sn Al Sn Al Sn Al Al Sn Al Sn Sn Sn Sn Al, ×8, 30.12, +26.5
Sn Al Sn Al Sn Al Al Sn Sn Al Al Al Sn Sn Sn Al, ×8, 30.00, +22.3
Al Sn Sn Sn Al Sn Al Al Sn Al Al Sn Al Sn Sn Al, ×8, 30.03, +27.0
Sn Al Sn Al Sn Sn Sn Al Al Sn Sn Sn Al Al Al Al, ×8, 30.02, +26.1
Sn Al Al Al Sn Sn Sn Al Al Sn Sn Al Sn Al Sn Al, Pm, ×4, 30.05, +14.8
Al Sn Al Al Sn Sn Al Sn Sn Al Sn Sn Al Al Sn Al, ×8, 29.95, +15.5
Al Sn Sn Sn Al Al Al Sn Sn Al Sn Sn Al Sn Al Al, ×8, 29.91, +26.1
Sn Al Sn Sn Al Al Al Sn Sn Al Sn Sn Al Al Sn Al, Pm, ×4, 29.82, +14.6
Al Sn Al Sn Al Sn Al Sn Al Sn Al Al Sn Sn Al Sn, Pm, ×4, 30.04, +18.7
Al Sn Sn Sn Al Al Al Al Sn Al Sn Sn Al Sn Sn Al, ×8, 29.98, +23.5
Al Al Al Sn Sn Sn Al Sn Al Sn Sn Sn Al Al Sn Al, ×8, 30.02, +26.1
Al Sn Sn Sn Al Al Sn Al Sn Al Sn Al Sn Al Al Sn, ×8, 29.90, +13.5
Al Al Sn Sn Sn Al Sn Al Sn Al Al Sn Al Sn Sn Al, ×8, 30.03, +26.5
Sn Al Al Sn Al Sn Al Sn Sn Al Al Sn Al Sn Al Sn, Pm, ×2, 29.95, +26.5
Sn Al Sn Sn Al Al Sn Al Sn Al Sn Sn Al Al Sn Al, Pm, ×2, 29.87, +11.0
Al Al Sn Sn Al Al Sn Al Sn Sn Sn Sn Al Al Sn Al, Pm, ×4, 29.97, +22.4
Al Sn Sn Al Al Sn Sn Al Al Sn Sn Sn Al Al Al Sn, ×8, 29.97, +25.6
Al Sn Al Sn Al Sn Al Sn Al Sn Al Sn Al Sn Sn Al, Pm, ×4, 30.02, +13.8
Sn Al Sn Sn Al Al Al Sn Sn Al Sn Al Sn Al Al Sn, Pm, ×4, 29.84, +23.2
Al Sn Sn Sn Al Al Sn Al Sn Al Sn Sn Al Al Sn Al, Pm, ×4, 29.89, +6.9
Al Sn Al Sn Al Al Al Sn Al Sn Sn Sn Al Sn Sn Al, ×8, 29.96, +24.7
Al Sn Sn Sn Al Sn Sn Al Al Al Sn Sn Al Al Sn Al, Pm, ×4, 30.07, +24.2
Al Sn Al Sn Sn Sn Sn Al Al Al Sn Sn Al Al Sn Al, ×8, 30.08, +24.0
Al Sn Sn Sn Al Sn Sn Al Sn Al Al Sn Al Al Sn Al, Pm, ×4, 29.97, +24.5
Al Sn Al Al Sn Sn Al Sn Sn Al Sn Al Sn Al Al Sn, Pm, ×4, 30.02, +22.2
Al Sn Al Sn Al Sn Sn Al Al Sn Sn Sn Al Al Sn Al, Pm, ×4, 29.99, +7.1
Al Sn Al Al Sn Sn Sn Al Al Sn Al Al Sn Sn Sn Al, P21/m, ×1, 30.13, +13.1
Sn Al Sn Al Sn Al Sn Al Sn Al Sn Sn Al Al Al Sn, Pm, ×4, 29.88, +18.0
Sn Sn Al Sn Al Sn Sn Al Al Al Sn Sn Al Al Sn Al, Pm, ×4, 30.04, +25.7
Sn Al Sn Sn Al Sn Al Al Sn Al Sn Sn Al Al Sn Al, ×8, 29.93, +26.6
Al Sn Al Sn Al Sn Al Sn Al Sn Sn Al Sn Al Al Sn, ×8, 29.98, +16.3
Sn Al Sn Sn Al Al Al Sn Sn Al Al Sn Al Sn Sn Al, ×8, 29.88, +18.0
Sn Al Sn Al Sn Al Sn Al Al Sn Sn Sn Al Sn Al Al, ×8, 30.03, +26.1
Al Al Sn Sn Sn Al Sn Al Sn Al Sn Sn Al Al Sn Al, ×8, 29.98, +23.9
Al Sn Sn Sn Al Sn Al Al Sn Al Sn Sn Al Al Sn Al, ×8, 29.98, +23.5
Al Sn Al Al Sn Sn Al Sn Sn Al Al Sn Al Sn Sn Al, ×8, 30.01, +17.9
Al Sn Al Al Sn Sn Sn Al Al Sn Al Al Sn Sn Al Sn, Pm, ×4, 30.10, +16.1
Al Sn Sn Sn Al Sn Sn Al Al Sn Al Al Al Sn Sn Al, ×8, 30.09, +26.4
Al Sn Al Sn Sn Sn Sn Al Al Sn Al Al Al Sn Sn Al, Pm, ×4, 30.12, +26.1
Al Al Sn Sn Al Al Al Sn Al Sn Sn Sn Al Sn Al Sn, Pm, ×4, 29.95, +27.2
Al Al Al Sn Al Sn Sn Al Sn Sn Sn Sn Al Al Sn Al, Pm, ×4, 30.02, +25.7
Sn Al Al Al Sn Sn Sn Al Sn Al Al Al Sn Sn Sn Al, Pm, ×2, 30.10, +19.9
Al Sn Sn Sn Al Al Sn Al Sn Al Al Al Sn Sn Sn Al, ×8, 29.98, +12.3
Al Sn Al Sn Al Sn Al Sn Al Sn Sn Al Sn Al Sn Al, ×8, 30.00, +12.2
Sn Al Sn Sn Al Sn Sn Al Al Sn Al Sn Al Al Sn Al, Pm, ×4, 29.96, +24.4
Al Sn Sn Al Al Sn Sn Al Al Sn Sn Sn Al Al Sn Al, ×8, 30.02, +23.7
Sn Al Sn Al Sn Al Sn Al Al Sn Al Al Sn Sn Sn Al, Pm, ×4, 30.05, +14.7
Sn Al Al Al Sn Sn Al Sn Al Sn Sn Al Sn Al Al Sn, Pm, ×4, 30.00, +22.4
Al Sn Al Al Sn Sn Sn Al Al Sn Sn Sn Al Al Sn Al, P-1, ×4, 30.03, +9.1
Sn Al Al Sn Sn Al Sn Al Al Sn Sn Sn Al Al Sn Al, ×8, 29.98, +25.7
Al Al Al Sn Sn Sn Sn Al Al Sn Sn Sn Al Al Al Sn, ×8, 30.02, +26.1
Sn Al Al Sn Al Sn Al Sn Sn Al Al Sn Al Sn Sn Al, Pm, ×4, 29.97, +21.4
Al Sn Al Al Sn Sn Al Sn Sn Al Sn Al Sn Al Sn Al, ×8, 30.02, +17.8
Al Sn Sn Sn Al Sn Sn Al Al Al Sn Sn Al Al Al Sn, ×8, 30.01, +25.3
Al Sn Sn Sn Al Al Sn Al Sn Al Sn Sn Al Al Al Sn, P-1, ×4, 29.84, +10.1
Al Sn Al Sn Al Sn Al Sn Sn Al Al Sn Al Sn Sn Al, ×8, 29.97, +16.9
Al Sn Al Sn Al Sn Al Sn Al Sn Al Sn Al Sn Al Sn, Pm, ×2, 30.01, +17.8
Al Sn Sn Sn Al Al Sn Al Al Sn Sn Sn Al Al Sn Al, P21/m, ×1, 29.96, +3.7

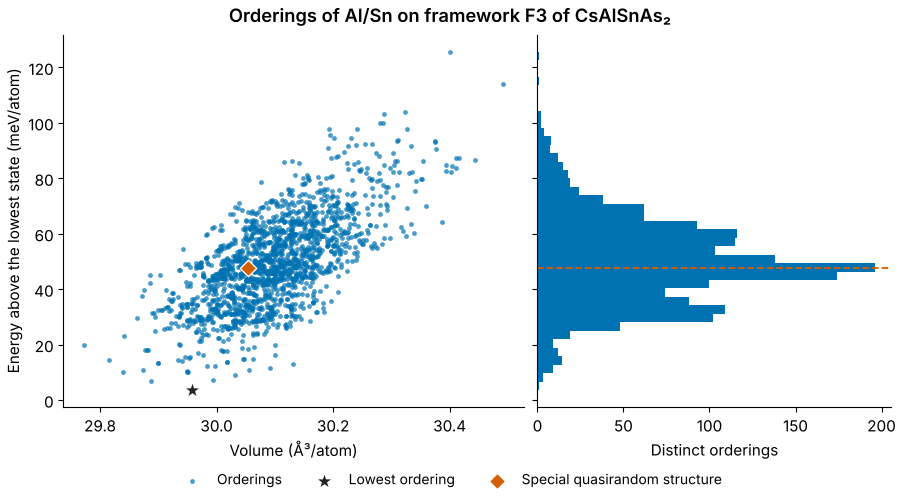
The 1,798 distinct orderings of Al/Sn in the 40-atom cell of framework F3 lie from +3.7 to +125.7 meV/atom once relaxed. The special quasirandom structure lies at +47.5. The mean over all arrangements is +49.4.
